# Infrared spectrum and reflectivity: CsRbAgBrF2, polymorph F1

The nominal charges in CsRbAgBrF2 are Cs +1, Rb +1, Ag +1, Br -1 and F -1.

The state of this polymorph that was run is S1.

## The lines

A vibration absorbs infrared light if it moves charge. Its dipole p is the sum over the atoms of the Born charge times the mass-weighted eigenvector over the root of the mass. The modes are from r²SCAN+rVV10 and the Born charges from r²SCAN, both in our DFT code. A line's strength, averaged over directions, is 974.88 |p|² in km/mol of cells, with p in e/√amu. For the strongest, at 141 cm⁻¹ (B3u), that is 974.88 × 0.41820 = 407.7 km/mol, or 203.8 for each of the cell's 2 formula units.

| cm⁻¹ | µm | Symmetry | Strength (km/mol per formula unit) | Share of all (%) | Share along x, y, z (%) | Kinetic energy and motion |
| --- | --- | --- | --- | --- | --- | --- |
| 35.4 | 282.1 | B2u (∥ b) | 7.24 | 1.0 | 0 100 0 | Br 70%, Ag 27% |
| 51.2 | 195.2 | B3u (∥ a) | 0.0495 | 0.0 | 100 0 0 | Ag 41%, Cs 29%, Br 17% |
| 62.0 | 161.2 | B3u (∥ a) | 6.74 | 0.9 | 100 0 0 | Rb 54%, Cs 39% |
| 64.3 | 155.5 | B2u (∥ b) | 0.231 | 0.0 | 0 100 0 | Rb 47%, Ag 38% |
| 70.7 | 141.5 | B1u (∥ c) | 8.79 | 1.2 | 0 0 100 | Cs 67%, Ag 23% |
| 75.7 | 132.2 | B2u (∥ b) | 9.98 | 1.4 | 0 100 0 | Cs 68%, Rb 17% |
| 101.2 | 98.8 | B1u (∥ c) | 15.4 | 2.1 | 0 0 100 | Rb 56%, Br 40% |
| 121.3 | 82.4 | B2u (∥ b) | 79.9 | 11.0 | 0 100 0 | F 85% |
| 139.2 | 71.8 | B1u (∥ c) | 23.6 | 3.2 | 0 0 100 | Ag 47%, Br 36% |
| 140.8 | 71.0 | B3u (∥ a) | 204 | 28.0 | 100 0 0 | F 63%, Rb 17% |
| 170.5 | 58.6 | B3u (∥ a) | 0.0820 | 0.0 | 100 0 0 | Br 53%, Ag 29%, F 16% |
| 191.4 | 52.2 | B1u (∥ c) | 114 | 15.7 | 0 0 100 | F 88% |
| 230.8 | 43.3 | B2u (∥ b) | 136 | 18.7 | 0 100 0 | F 93%; stretches Ag–F |
| 300.9 | 33.2 | B1u (∥ c) | 121 | 16.7 | 0 0 100 | F 95%; stretches Ag–F |

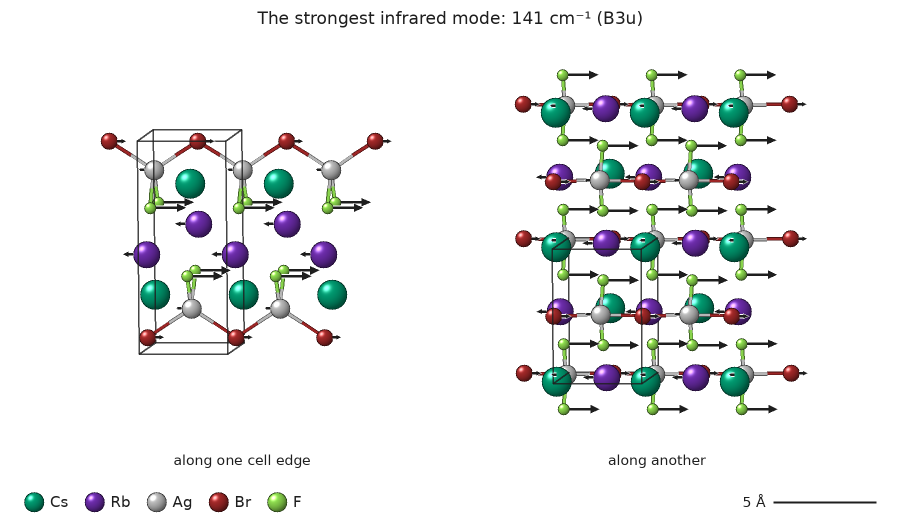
The strongest infrared mode of polymorph F1 of CsRbAgBrF2, at 141 cm⁻¹ (B3u). Its kinetic energy and motion: F 63%, Rb 17%. The arrows give the atoms' displacements, much enlarged and seen along two edges of the cell. Those under 15% of the largest are left out.

## The spectrum

A line's oscillator tensor is S(αβ) = 4π(e²/4πε₀) p(α) p(β)/V, with e²/4πε₀ = 14.400 eV Å and V = 297.88 Å³, times 521.47² to put it in cm⁻². With ε∞, from the permittivity's run, in the last row:

| cm⁻¹ | S xx | yy | zz | yz | xz | xy |
| --- | --- | --- | --- | --- | --- | --- |
| 35.4 | 0 | 2454 | 0 | 0 | 0 | 0 |
| 51.2 | 17 | 0 | 0 | 0 | 0 | 0 |
| 62.0 | 2283 | 0 | 0 | 0 | 0 | 0 |
| 64.3 | 0 | 78 | 0 | 0 | 0 | 0 |
| 70.7 | 0 | 0 | 2978 | 0 | 0 | 0 |
| 75.7 | 0 | 3381 | 0 | 0 | 0 | 0 |
| 101.2 | 0 | 0 | 5204 | 0 | 0 | 0 |
| 121.3 | 0 | 27066 | 0 | 0 | 0 | 0 |
| 139.2 | 0 | 0 | 7992 | 0 | 0 | 0 |
| 140.8 | 69082 | 0 | 0 | 0 | 0 | 0 |
| 170.5 | 28 | 0 | 0 | 0 | 0 | 0 |
| 191.4 | 0 | 0 | 38672 | 0 | 0 | 0 |
| 230.8 | 0 | 45989 | 0 | 0 | 0 | 0 |
| 300.9 | 0 | 0 | 41134 | 0 | 0 | 0 |
| ε∞ | 3.086 | 2.644 | 2.711 | 0.000 | 0.000 | 0.000 |

Each line is a damped oscillator, which adds S/(ω₀² − ω² − iγω) to ε∞. A harmonic calculation gives no γ, so for drawing and tabulating the curves it is set to 3 cm⁻¹ plus 2% of ω₀, which is a setting and not a result. The peaks' heights rest on that, and their areas don't. With the complex index N = √ε, the reflectivity at normal incidence is |(N − 1)/(N + 1)|² and the absorption coefficient is 4πω Im N, with ω in cm⁻¹. Where a line is strong enough for its longitudinal frequency to lie well above it compared with the damping, the real part of the permittivity along its polarisation is negative over much of the range between the two, so light of that polarisation is strongly reflected there (a reststrahlen band), with a peak reflectivity that depends on the assumed damping.

| cm⁻¹ | ε xx (real, imaginary) | ε yy (real, imaginary) | ε zz (real, imaginary) | Reflectivity along x, y, z (%) | Mean absorption (cm⁻¹) |
| --- | --- | --- | --- | --- | --- |
| 4 | 7.18, 0.01 | 7.94, 0.03 | 5.74, 0.00 | 20.8 22.7 16.9 | 0.123 |
| 8 | 7.19, 0.01 | 8.03, 0.06 | 5.75, 0.01 | 20.9 22.9 16.9 | 0.515 |
| 12 | 7.22, 0.02 | 8.19, 0.10 | 5.77, 0.01 | 20.9 23.3 17.0 | 1.26 |
| 16 | 7.26, 0.03 | 8.46, 0.17 | 5.80, 0.02 | 21.0 23.9 17.1 | 2.55 |
| 20 | 7.31, 0.04 | 8.90, 0.27 | 5.83, 0.03 | 21.2 24.8 17.2 | 4.88 |
| 24 | 7.38, 0.05 | 9.65, 0.50 | 5.88, 0.03 | 21.3 26.4 17.3 | 9.63 |
| 28 | 7.47, 0.06 | 11.12, 1.13 | 5.93, 0.04 | 21.6 29.2 17.5 | 22.1 |
| 32 | 7.58, 0.08 | 14.62, 4.33 | 6.01, 0.05 | 21.8 35.5 17.7 | 78.3 |
| 36 | 7.72, 0.10 | 1.31, 16.94 | 6.09, 0.06 | 22.2 49.7 17.9 | 427 |
| 40 | 7.91, 0.13 | 0.43, 2.67 | 6.20, 0.08 | 22.6 19.4 18.2 | 185 |
| 44 | 8.16, 0.18 | 3.17, 0.91 | 6.34, 0.10 | 23.2 8.9 18.6 | 56.1 |
| 48 | 8.52, 0.28 | 4.48, 0.51 | 6.53, 0.13 | 24.0 13.0 19.1 | 38.6 |
| 52 | 9.02, 0.51 | 5.31, 0.38 | 6.78, 0.18 | 25.1 15.6 19.8 | 43.8 |
| 56 | 10.09, 1.06 | 5.97, 0.36 | 7.14, 0.26 | 27.3 17.6 20.7 | 67.7 |
| 60 | 11.81, 4.71 | 6.65, 0.44 | 7.71, 0.46 | 32.4 19.5 22.2 | 211 |
| 64 | 3.28, 4.68 | 7.32, 0.80 | 8.76, 1.03 | 22.6 21.4 24.7 | 382 |
| 68 | 5.04, 1.08 | 8.28, 1.03 | 10.72, 4.06 | 15.4 23.7 30.3 | 292 |
| 72 | 6.17, 0.51 | 10.34, 2.96 | 1.86, 6.98 | 18.3 28.8 31.7 | 662 |
| 76 | 6.85, 0.35 | 4.56, 9.82 | 2.98, 1.52 | 20.0 36.1 10.0 | 721 |
| 80 | 7.35, 0.30 | 2.47, 2.29 | 4.44, 0.69 | 21.3 12.2 13.0 | 297 |
| 84 | 7.79, 0.29 | 4.36, 0.92 | 5.36, 0.52 | 22.3 13.0 15.9 | 134 |
| 88 | 8.22, 0.30 | 5.50, 0.62 | 6.19, 0.57 | 23.3 16.4 18.3 | 110 |
| 92 | 8.67, 0.33 | 6.40, 0.56 | 7.21, 0.88 | 24.3 18.9 21.1 | 127 |
| 96 | 9.16, 0.37 | 7.28, 0.61 | 8.86, 2.10 | 25.4 21.2 25.5 | 211 |
| 100 | 9.73, 0.44 | 8.29, 0.76 | 9.01, 8.52 | 26.5 23.6 34.4 | 631 |
| 104 | 10.40, 0.53 | 9.59, 1.07 | 0.18, 4.69 | 27.8 26.4 29.1 | 765 |
| 108 | 11.22, 0.67 | 11.47, 1.71 | 2.16, 1.39 | 29.2 29.9 7.4 | 363 |
| 112 | 12.25, 0.86 | 14.58, 3.29 | 3.47, 0.72 | 30.9 35.0 9.6 | 348 |
| 116 | 13.59, 1.15 | 20.29, 8.58 | 4.32, 0.52 | 33.0 42.9 12.5 | 590 |
| 120 | 15.42, 1.63 | 19.76, 33.45 | 5.02, 0.49 | 35.5 57.3 14.8 | 1711 |
| 124 | 18.05, 2.47 | -16.78, 20.75 | 5.72, 0.56 | 38.6 72.3 17.0 | 2633 |
| 128 | 22.13, 4.18 | -10.46, 5.85 | 6.58, 0.81 | 42.7 76.3 19.5 | 2118 |
| 132 | 29.10, 8.41 | -5.88, 2.54 | 7.86, 1.56 | 48.3 75.7 23.1 | 1950 |
| 136 | 41.44, 23.07 | -3.35, 1.41 | 9.60, 4.63 | 56.8 72.1 29.4 | 2465 |
| 140 | 23.99, 79.27 | -1.79, 0.90 | 2.38, 9.42 | 70.3 64.2 37.1 | 5112 |
| 144 | -38.11, 37.39 | -0.73, 0.64 | 0.75, 2.85 | 81.5 47.9 18.4 | 5267 |
| 148 | -25.32, 11.66 | 0.05, 0.48 | 2.46, 1.19 | 85.5 17.7 7.3 | 3715 |
| 152 | -16.62, 5.27 | 0.66, 0.38 | 3.56, 0.74 | 87.0 2.2 10.0 | 2897 |
| 156 | -11.71, 2.95 | 1.15, 0.32 | 4.37, 0.59 | 87.7 0.7 12.7 | 2444 |
| 160 | -8.65, 1.88 | 1.56, 0.28 | 5.07, 0.57 | 87.9 1.5 15.0 | 2142 |
| 164 | -6.59, 1.30 | 1.91, 0.25 | 5.78, 0.62 | 87.7 2.8 17.2 | 1922 |
| 168 | -5.10, 0.96 | 2.24, 0.24 | 6.58, 0.75 | 87.2 4.1 19.5 | 1754 |
| 172 | -4.01, 0.74 | 2.53, 0.23 | 7.56, 1.00 | 86.5 5.3 22.0 | 1631 |
| 176 | -3.15, 0.57 | 2.82, 0.23 | 8.89, 1.48 | 85.8 6.5 25.2 | 1546 |
| 180 | -2.45, 0.46 | 3.10, 0.23 | 10.89, 2.53 | 84.6 7.7 29.4 | 1523 |
| 184 | -1.89, 0.38 | 3.39, 0.25 | 14.12, 5.30 | 83.0 8.8 35.6 | 1651 |
| 188 | -1.42, 0.31 | 3.70, 0.27 | 17.71, 15.07 | 80.7 10.0 45.6 | 2311 |
| 192 | -1.02, 0.27 | 4.03, 0.31 | -2.32, 28.67 | 77.4 11.3 60.7 | 4052 |
| 196 | -0.68, 0.23 | 4.40, 0.36 | -11.07, 10.47 | 72.6 12.6 69.8 | 3736 |
| 200 | -0.39, 0.20 | 4.83, 0.44 | -6.98, 4.06 | 64.7 14.2 72.0 | 2923 |
| 204 | -0.14, 0.17 | 5.36, 0.56 | -4.25, 2.07 | 49.6 15.9 70.9 | 2276 |
| 208 | 0.09, 0.15 | 6.03, 0.75 | -2.57, 1.25 | 23.6 18.0 67.0 | 1751 |
| 212 | 0.29, 0.14 | 6.93, 1.07 | -1.44, 0.85 | 9.1 20.6 59.5 | 1398 |
| 216 | 0.46, 0.12 | 8.21, 1.66 | -0.64, 0.62 | 3.7 23.9 45.5 | 1131 |
| 220 | 0.62, 0.11 | 10.16, 2.94 | -0.03, 0.48 | 1.5 28.5 21.9 | 948 |
| 224 | 0.76, 0.10 | 13.16, 6.32 | 0.45, 0.39 | 0.5 35.4 4.8 | 1099 |
| 228 | 0.89, 0.09 | 14.45, 17.16 | 0.85, 0.32 | 0.1 46.4 0.9 | 2118 |
| 232 | 1.01, 0.08 | -5.63, 23.70 | 1.19, 0.28 | 0.0 61.1 0.6 | 3928 |
| 236 | 1.12, 0.07 | -10.36, 9.07 | 1.48, 0.25 | 0.1 70.0 1.2 | 3572 |
| 240 | 1.22, 0.07 | -7.11, 3.82 | 1.75, 0.24 | 0.3 73.5 2.1 | 2890 |
| 244 | 1.31, 0.06 | -4.81, 2.02 | 1.99, 0.23 | 0.5 74.7 3.0 | 2398 |
| 248 | 1.39, 0.06 | -3.34, 1.23 | 2.23, 0.22 | 0.7 74.6 4.0 | 2033 |
| 252 | 1.47, 0.05 | -2.35, 0.83 | 2.46, 0.23 | 0.9 73.5 5.0 | 1743 |
| 256 | 1.54, 0.05 | -1.64, 0.60 | 2.69, 0.24 | 1.2 71.4 6.0 | 1495 |
| 260 | 1.61, 0.05 | -1.11, 0.45 | 2.94, 0.26 | 1.4 68.0 7.0 | 1272 |
| 264 | 1.67, 0.04 | -0.70, 0.35 | 3.20, 0.29 | 1.6 62.6 8.1 | 1059 |
| 268 | 1.72, 0.04 | -0.37, 0.28 | 3.50, 0.34 | 1.8 53.8 9.3 | 843 |
| 272 | 1.78, 0.04 | -0.10, 0.23 | 3.84, 0.42 | 2.0 38.3 10.7 | 612 |
| 276 | 1.83, 0.04 | 0.13, 0.19 | 4.25, 0.53 | 2.2 18.2 12.3 | 428 |
| 280 | 1.88, 0.03 | 0.32, 0.17 | 4.78, 0.72 | 2.4 7.6 14.2 | 374 |
| 284 | 1.92, 0.03 | 0.49, 0.14 | 5.49, 1.05 | 2.6 3.3 16.7 | 400 |
| 288 | 1.96, 0.03 | 0.63, 0.12 | 6.49, 1.70 | 2.8 1.4 20.0 | 505 |
| 292 | 2.00, 0.03 | 0.76, 0.11 | 7.93, 3.15 | 3.0 0.6 24.9 | 760 |
| 296 | 2.04, 0.03 | 0.87, 0.10 | 9.41, 7.04 | 3.1 0.2 32.4 | 1417 |
| 300 | 2.08, 0.02 | 0.97, 0.09 | 4.70, 14.65 | 3.3 0.1 44.2 | 2971 |
| 304 | 2.11, 0.02 | 1.06, 0.08 | -5.18, 10.25 | 3.4 0.1 55.7 | 3734 |
| 308 | 2.14, 0.02 | 1.14, 0.07 | -4.89, 4.36 | 3.5 0.1 61.1 | 3137 |
| 312 | 2.17, 0.02 | 1.21, 0.06 | -3.28, 2.16 | 3.7 0.3 62.5 | 2529 |
| 316 | 2.20, 0.02 | 1.28, 0.06 | -2.13, 1.26 | 3.8 0.4 61.4 | 2050 |
| 320 | 2.23, 0.02 | 1.34, 0.05 | -1.33, 0.82 | 3.9 0.5 58.1 | 1654 |
| 324 | 2.25, 0.02 | 1.40, 0.05 | -0.77, 0.58 | 4.0 0.7 52.0 | 1299 |
| 328 | 2.28, 0.02 | 1.45, 0.05 | -0.35, 0.43 | 4.1 0.9 41.9 | 956 |
| 332 | 2.30, 0.02 | 1.50, 0.04 | -0.02, 0.33 | 4.2 1.0 26.0 | 618 |
| 336 | 2.32, 0.02 | 1.54, 0.04 | 0.23, 0.26 | 4.3 1.2 11.1 | 371 |
| 340 | 2.34, 0.02 | 1.59, 0.04 | 0.45, 0.22 | 4.4 1.3 4.3 | 251 |
| 344 | 2.36, 0.01 | 1.63, 0.03 | 0.62, 0.18 | 4.5 1.5 1.7 | 188 |
| 348 | 2.38, 0.01 | 1.66, 0.03 | 0.77, 0.15 | 4.6 1.6 0.6 | 150 |
| 352 | 2.40, 0.01 | 1.70, 0.03 | 0.90, 0.13 | 4.7 1.7 0.2 | 125 |
| 356 | 2.42, 0.01 | 1.73, 0.03 | 1.01, 0.11 | 4.7 1.9 0.1 | 106 |
| 360 | 2.44, 0.01 | 1.76, 0.03 | 1.11, 0.10 | 4.8 2.0 0.1 | 92.5 |
| 364 | 2.46, 0.01 | 1.79, 0.02 | 1.20, 0.09 | 4.9 2.1 0.2 | 81.7 |
| 368 | 2.47, 0.01 | 1.82, 0.02 | 1.28, 0.08 | 4.9 2.2 0.4 | 73.1 |
| 372 | 2.49, 0.01 | 1.84, 0.02 | 1.35, 0.07 | 5.0 2.3 0.6 | 66.1 |
| 376 | 2.50, 0.01 | 1.87, 0.02 | 1.41, 0.06 | 5.1 2.4 0.8 | 60.2 |
| 380 | 2.52, 0.01 | 1.89, 0.02 | 1.47, 0.06 | 5.1 2.5 0.9 | 55.2 |
| 384 | 2.53, 0.01 | 1.91, 0.02 | 1.52, 0.05 | 5.2 2.6 1.1 | 51.0 |

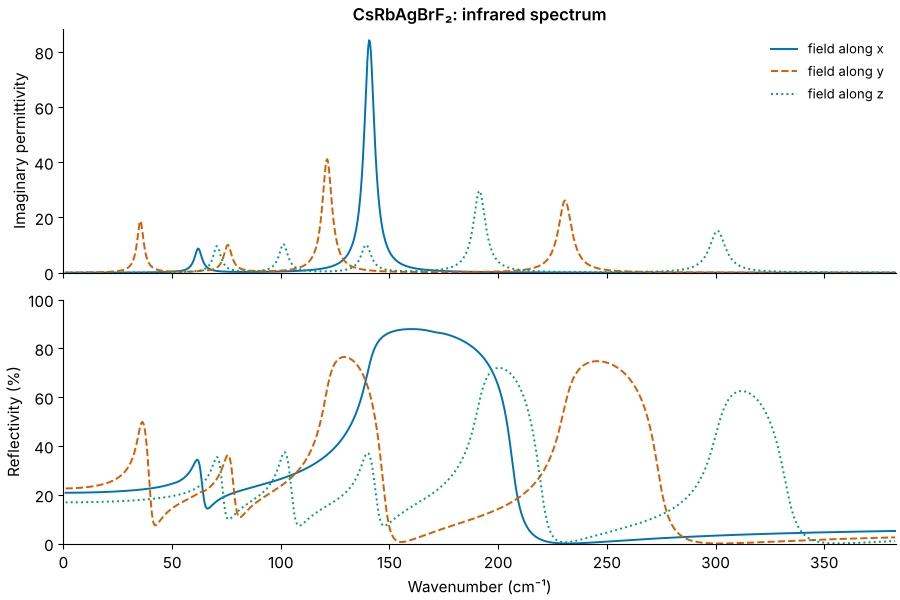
The imaginary permittivity (top) and the reflectivity at normal incidence (bottom) of polymorph F1 of CsRbAgBrF2, for light polarised along each Cartesian axis. Each line has an assumed width of 3 cm⁻¹ plus 2% of its frequency.

Without damping, the widest bands of negative permittivity are 141–206 cm⁻¹ along x; 231–274 cm⁻¹ along y; 301–333 cm⁻¹ along z.

## Error bars

The whole strength is 727 ± 46 km/mol per formula unit. Worked out again, it changes by 45.1 with the Born charges raised by the program's estimate of their error. With the field's response in HSE06 instead it is 735 km/mol per formula unit, which the error bar leaves out.

The error bars are numerical, and rounded up. They leave out the functional's own error, which is usually the larger, and all effects of temperature.

## Limits

Widths are assumed. Overtones, combinations, free carriers and the shifts that a powder's grains cause are left out.
